# The electronic structure of K2Na5Li19Cu4Ag2Cl32, state by state (part 1 of 2)

The nominal charges in K2Na5Li19Cu4Ag2Cl32 are K +1, Na +1, Li +1, Cu +1, Ag +1 and Cl -1. A search with a learned interatomic potential found its low states, of which a few were chosen to stand for the rest. The states were relaxed in DFT (VASP 6.6.1, r²SCAN+rVV10, PAW, a cutoff of 600 eV, no spin-orbit coupling and no U), keeping their symmetry. They were picked by the potential's energies, as the lowest states of the close polymorphs and of some unlike ones, with samples of the orderings, so some low states are left out. The relaxations used a coarser k-mesh than the final energies and bands. A structure is given by its space group, its conventional cell in Å and degrees, and one atom of each site, with its Wyckoff position and fractional coordinates. Wave vectors and meshes refer to the primitive cell that was calculated, which isn't always the one printed. An atom's neighbours are those within 1.2 times the distance of its nearest, with each distance scaled by the two atoms' covalent radii, and any within the sum of those radii.

F1-1243, an ordering of polymorph F1, has 64 atoms in the cell that was calculated.
Relaxed:
P1; a 9.415, b 12.381, c 13.613, α 68.8, β 71.0, γ 83.7
K 0.839 0.051 0.305
K 0.384 0.067 0.767
Na 0.952 0.381 0.574
Na 0.477 0.386 0.060
Na 0.458 0.872 0.576
Na 0.974 0.217 0.867
Na 0.335 0.875 0.089
Li 0.955 0.717 0.351
Li 0.582 0.590 0.588
Li 0.839 0.388 0.082
Li 0.181 0.686 0.530
Li 0.227 0.989 0.345
Li 0.085 0.316 0.280
Li 0.089 0.606 0.096
Li 0.093 0.102 0.583
Li 0.694 0.696 0.036
Li 0.939 0.903 0.056
Li 0.568 0.782 0.298
Li 0.582 0.103 0.090
Li 0.470 0.722 0.852
Li 0.843 0.858 0.607
Li 0.316 0.560 0.295
Li 0.715 0.191 0.541
Li 0.577 0.316 0.794
Li 0.749 0.992 0.831
Li 0.710 0.494 0.338
Cu 0.068 0.760 0.808
Cu 0.787 0.569 0.796
Cu 0.335 0.381 0.580
Cu 0.188 0.186 0.042
Ag 0.456 0.228 0.357
Ag 0.208 0.536 0.835
Cl 0.812 0.846 0.248
Cl 0.160 0.691 0.204
Cl 0.436 0.723 0.488
Cl 0.796 0.552 0.458
Cl 0.034 0.646 0.720
Cl 0.411 0.435 0.702
Cl 0.708 0.537 0.981
Cl 0.054 0.340 0.964
Cl 0.141 0.154 0.227
Cl 0.435 0.941 0.218
Cl 0.672 0.009 0.547
Cl 0.032 0.837 0.439
Cl 0.292 0.841 0.778
Cl 0.653 0.698 0.688
Cl 0.948 0.745 0.992
Cl 0.313 0.563 0.972
Cl 0.308 0.396 0.256
Cl 0.662 0.225 0.167
Cl 0.967 0.234 0.467
Cl 0.305 0.041 0.468
Cl 0.677 0.171 0.722
Cl 0.947 0.935 0.705
Cl 0.151 0.029 0.997
Cl 0.562 0.841 0.923
Cl 0.565 0.633 0.231
Cl 0.915 0.446 0.203
Cl 0.196 0.521 0.484
Cl 0.551 0.327 0.462
Cl 0.801 0.393 0.775
Cl 0.160 0.224 0.666
Cl 0.445 0.227 0.977
Cl 0.783 0.039 0.973
K has 5 Cl at 2.95–3.48 Å (uncounted ones from 3.57); Na has 4 or 5 Cl at 2.59–3.07 Å; Li has 4 Cl at 2.29–2.50 Å; Cu has 4 Cl at 2.26–2.50 Å; Ag has 4 Cl at 2.52–2.71 Å.
By those neighbours, no two K share an anion; the Na polyhedra share corners and edges with one another and form isolated groups; the Li polyhedra share corners with one another and form a three-dimensional network; the Cu polyhedra share corners with one another and form isolated groups; no two Ag share an anion. All the bonds between cations and anions together form a three-dimensional network.
Volume 21.85 Å³/atom. Energy +23.4 meV/atom above DFT's lowest, where the learned potential had +7.7 above its own lowest of these.
On the final k-mesh, 3×2×2, the largest force is 0.035 eV/Å.
The gap is 2.55 eV, and the smallest direct one 2.56 eV.
The valence top lies at k = (0.333, 0.500, 0.500) in the calculated cell's axes, and is 91% Cu d and 7% Cl p. Its inverse masses along x, y and z are 0.02, 0.04 and 0.02 per electron mass.
The conduction bottom lies at k = (0.000, 0.000, 0.000) in the calculated cell's axes, and is 32% Cl s, 20% Ag s, 13% Cl p, 12% Cu s and 8% K s. Its inverse masses along x, y and z are 1.68, 1.64 and 1.66 per electron mass.
The relaxation and the bands in r²SCAN+rVV10 took 14047 s on 60 CPU cores (Intel(R) Xeon(R) Processor).
In our DFT code, on that code's own k-mesh, r²SCAN without rVV10 gives a gap of 2.62 eV and the hybrid with 33.6% exact exchange 5.87 eV. That share is 1/ε∞, with ε∞ = 2.97 from r²SCAN's linear response for S313, since this one's own ε∞ wasn't calculated. Adding the shift gives 5.80 eV.

F1-127, an ordering of polymorph F1, has 64 atoms in the cell that was calculated.
Its relaxation, from the learned potential's structure, with the volume in Å³/atom, the pressure in GPa, the largest force in eV/Å and the energy in meV/atom above the last step's:
22.291 +2.06 3.557 +129.60
21.848 +2.62 3.580 +127.99
21.765 +2.22 2.906 +93.94
21.712 +1.90 2.485 +73.25
21.656 +1.62 2.046 +56.45
21.613 +1.30 1.802 +42.69
21.600 +1.15 1.692 +36.87
21.607 +0.88 1.240 +24.98
21.613 +0.69 0.920 +16.62
21.623 +0.53 0.709 +11.97
21.677 +0.35 0.555 +8.20
21.765 +0.15 0.449 +6.08
21.806 +0.07 0.271 +4.73
21.836 +0.02 0.202 +3.67
21.847 -0.01 0.304 +3.02
21.859 +0.06 0.780 +3.24
21.849 0.00 0.485 +2.07
21.832 -0.02 0.173 +1.34
21.778 +0.05 0.369 +1.43
21.790 +0.06 0.207 +0.97
21.793 +0.04 0.353 +0.96
21.800 +0.01 0.229 +0.96
21.793 +0.04 0.334 +0.97
21.815 0.00 0.286 +0.70
21.783 +0.04 0.254 +0.70
21.775 +0.03 0.225 +0.75
21.802 +0.02 0.276 +0.69
21.802 0.00 0.279 +0.64
21.773 +0.03 0.159 +0.40
21.792 +0.01 0.111 +0.35
21.779 +0.04 0.104 +0.23
21.770 -0.01 0.117 +0.24
21.779 +0.01 0.105 +0.14
21.762 +0.05 0.100 +0.12
21.771 +0.02 0.046 +0.05
21.770 +0.01 0.055 +0.06
21.764 +0.03 0.045 +0.02
21.767 +0.02 0.063 +0.01
21.764 +0.04 0.032 0.00
Relaxed:
P1; a 9.353, b 12.324, c 13.659, α 69.3, β 71.0, γ 84.1
K 0.873 0.807 0.589
K 0.695 0.512 0.377
Na 0.520 0.841 0.307
Na 0.267 0.488 0.825
Na 0.342 0.836 0.105
Na 0.719 0.144 0.559
Na 0.214 0.159 0.063
Li 0.971 0.437 0.559
Li 0.984 0.753 0.332
Li 0.807 0.049 0.293
Li 0.839 0.358 0.098
Li 0.445 0.444 0.046
Li 0.069 0.310 0.298
Li 0.064 0.605 0.093
Li 0.465 0.225 0.333
Li 0.097 0.131 0.578
Li 0.682 0.678 0.045
Li 0.931 0.915 0.054
Li 0.594 0.150 0.065
Li 0.451 0.738 0.846
Li 0.819 0.521 0.820
Li 0.306 0.542 0.296
Li 0.596 0.303 0.784
Li 0.711 0.990 0.841
Li 0.320 0.042 0.800
Li 0.357 0.341 0.582
Cu 0.598 0.609 0.605
Cu 0.216 0.659 0.544
Cu 0.209 0.009 0.334
Cu 0.432 0.923 0.547
Ag 0.061 0.807 0.793
Ag 0.987 0.207 0.862
Cl 0.823 0.880 0.245
Cl 0.134 0.664 0.214
Cl 0.442 0.740 0.525
Cl 0.844 0.611 0.492
Cl 0.063 0.631 0.725
Cl 0.478 0.432 0.661
Cl 0.697 0.504 0.008
Cl 0.051 0.327 0.961
Cl 0.035 0.134 0.272
Cl 0.404 0.008 0.169
Cl 0.679 0.985 0.480
Cl 0.154 0.812 0.399
Cl 0.333 0.885 0.735
Cl 0.631 0.638 0.752
Cl 0.925 0.752 0.002
Cl 0.287 0.585 0.966
Cl 0.323 0.375 0.241
Cl 0.675 0.193 0.192
Cl 0.960 0.289 0.487
Cl 0.294 0.061 0.450
Cl 0.553 0.128 0.765
Cl 0.916 0.982 0.688
Cl 0.176 0.992 0.987
Cl 0.567 0.820 0.930
Cl 0.521 0.670 0.223
Cl 0.922 0.438 0.200
Cl 0.227 0.500 0.491
Cl 0.540 0.285 0.450
Cl 0.838 0.372 0.746
Cl 0.194 0.185 0.692
Cl 0.463 0.300 0.965
Cl 0.778 0.051 0.965
K has 5 or 6 Cl at 2.97–3.56 Å; Na has 4 or 5 Cl at 2.66–3.06 Å; Li has 4 Cl at 2.29–2.50 Å; Cu has 4 Cl at 2.28–2.40 Å; Ag has 4 Cl at 2.55–2.68 Å.
By those neighbours, the K polyhedra share corners with one another and form isolated groups; the Na polyhedra share corners and edges with one another and form isolated groups; the Li polyhedra share corners with one another and form a three-dimensional network; the Cu polyhedra share corners with one another and form isolated groups; no two Ag share an anion. All the bonds between cations and anions together form a three-dimensional network.

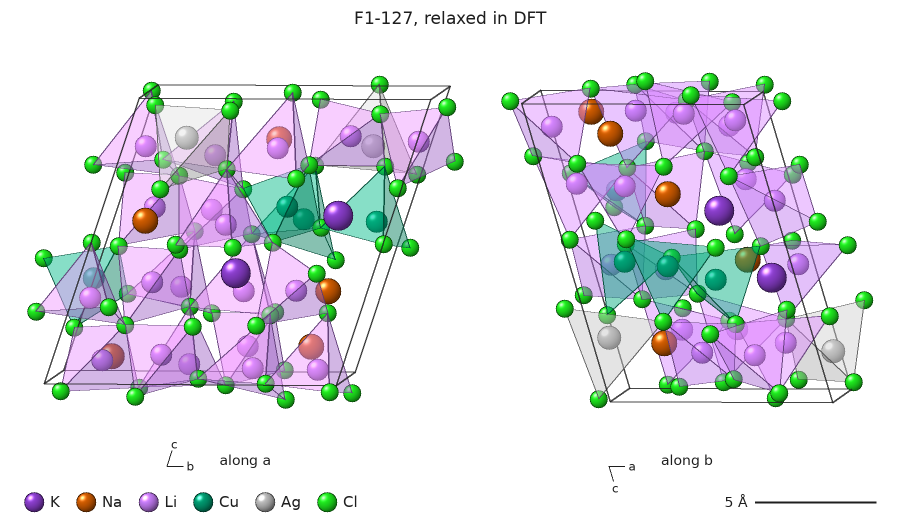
F1-127, relaxed in DFT, seen along a (left) and along b (right), with its conventional cell outlined. Polyhedra are drawn round Li, Cu and Ag, and the bonds of K and Na are left out.

Volume 21.76 Å³/atom. Energy +17.6 meV/atom above DFT's lowest, where the learned potential had +2.6 above its own lowest of these.
On the final k-mesh, 3×2×2, the largest force is 0.032 eV/Å.
The gap is 2.50 eV, and direct.
The valence top lies at k = (0.000, 0.000, 0.000) in the calculated cell's axes, and is 89% Cu d and 9% Cl p. Its inverse masses along x, y and z are 0.04, 0.00 and 0.00 per electron mass.
The conduction bottom lies at k = (0.000, 0.000, 0.000) in the calculated cell's axes, and is 35% Cl s, 18% Ag s, 15% Cu s, 12% Cl p and 8% K s. Its inverse masses along x, y and z are 1.71, 1.71 and 1.65 per electron mass.
The relaxation and the bands in r²SCAN+rVV10 took 16199 s on 60 CPU cores (Intel(R) Xeon(R) Processor).
In our DFT code, on that code's own k-mesh, r²SCAN without rVV10 gives a gap of 2.58 eV and the hybrid with 33.6% exact exchange 5.78 eV. That share is 1/ε∞, with ε∞ = 2.97 from r²SCAN's linear response for S313, since this one's own ε∞ wasn't calculated. Adding the shift gives 5.70 eV.
The density of states per eV and atom, smeared by 0.1 eV, against the energy in eV from the valence top. An orbital's share counts only what lies in the atoms' spheres. Energies with no states are left out. Columns: total, Cu d, Ag d, Cl p.
-6.0: 0.08 0.00 0.00 0.02
-5.8: 0.31 0.00 0.00 0.09
-5.6: 0.09 0.00 0.00 0.03
-5.4: 0.13 0.00 0.00 0.04
-5.2: 0.42 0.01 0.02 0.13
-5.0: 1.07 0.02 0.07 0.32
-4.8: 1.38 0.03 0.09 0.42
-4.6: 1.30 0.04 0.06 0.41
-4.4: 1.19 0.04 0.04 0.39
-4.2: 1.25 0.03 0.04 0.43
-4.0: 1.39 0.03 0.04 0.49
-3.8: 1.52 0.02 0.04 0.56
-3.6: 1.61 0.02 0.04 0.61
-3.4: 1.51 0.01 0.03 0.59
-3.2: 1.21 0.01 0.02 0.48
-3.0: 0.61 0.01 0.08 0.21
-2.8: 0.30 0.00 0.14 0.06
-2.6: 0.24 0.00 0.14 0.03
-2.4: 0.25 0.01 0.14 0.04
-2.2: 0.24 0.00 0.13 0.04
-2.0: 0.27 0.00 0.14 0.04
-1.8: 0.13 0.00 0.07 0.03
-1.6: 0.05 0.00 0.03 0.01
-1.0: 0.22 0.20 0.00 0.00
-0.8: 0.81 0.72 0.00 0.02
-0.6: 0.66 0.56 0.00 0.02
-0.4: 0.70 0.58 0.00 0.04
-0.2: 0.44 0.35 0.00 0.03
0.0: 0.28 0.22 0.00 0.02
0.2: 0.02 0.02 0.00 0.00
2.4: 0.01 0.00 0.00 0.00
2.6: 0.02 0.00 0.00 0.00
2.8: 0.08 0.00 0.00 0.01
3.0: 0.06 0.00 0.00 0.00
3.2: 0.04 0.00 0.00 0.00
3.4: 0.08 0.00 0.00 0.01
3.6: 0.10 0.00 0.00 0.01
3.8: 0.10 0.00 0.00 0.01
4.0: 0.07 0.00 0.00 0.00
4.2: 0.15 0.00 0.00 0.01
4.4: 0.18 0.00 0.00 0.01
4.6: 0.25 0.00 0.00 0.01
4.8: 0.44 0.00 0.00 0.02
5.0: 0.57 0.01 0.00 0.02
5.2: 0.61 0.01 0.00 0.03
5.4: 0.60 0.01 0.00 0.03
5.6: 0.59 0.00 0.00 0.03
5.8: 0.55 0.00 0.00 0.03
6.0: 0.48 0.00 0.00 0.03
6.2: 0.51 0.00 0.00 0.03
6.4: 0.46 0.00 0.00 0.03
6.6: 0.47 0.00 0.00 0.03
6.8: 0.57 0.00 0.00 0.03
7.0: 0.65 0.01 0.00 0.03
7.2: 0.71 0.01 0.00 0.04
7.4: 0.73 0.01 0.00 0.04
7.6: 0.71 0.00 0.00 0.04

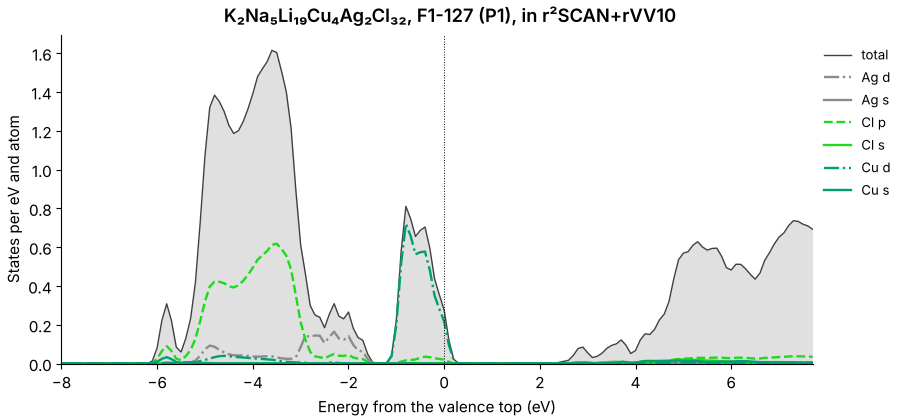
Density of states of F1-127, smeared by 0.1 eV. The gap on the k-mesh is 2.50 eV. The valence top has most weight on Cu d, and the conduction bottom on Cl s. No bands along a path were calculated for this cell of 64 atoms.

F1-2173, an ordering of polymorph F1, has 64 atoms in the cell that was calculated.
Relaxed:
P1; a 9.368, b 12.326, c 13.586, α 69.3, β 71.9, γ 85.0
K 0.342 0.985 0.810
K 0.365 0.332 0.640
Na 0.205 0.675 0.588
Na 0.074 0.338 0.260
Na 0.737 0.667 0.022
Na 0.478 0.678 0.843
Na 0.692 0.505 0.338
Li 0.978 0.431 0.536
Li 0.973 0.740 0.345
Li 0.615 0.631 0.578
Li 0.817 0.044 0.298
Li 0.820 0.359 0.074
Li 0.073 0.637 0.087
Li 0.450 0.915 0.523
Li 0.471 0.226 0.337
Li 0.090 0.110 0.579
Li 0.946 0.938 0.054
Li 0.578 0.815 0.279
Li 0.581 0.112 0.097
Li 0.181 0.484 0.874
Li 0.859 0.870 0.573
Li 0.318 0.560 0.300
Li 0.964 0.218 0.851
Li 0.350 0.847 0.106
Li 0.722 0.998 0.841
Li 0.182 0.164 0.065
Cu 0.211 0.995 0.336
Cu 0.415 0.404 0.072
Cu 0.053 0.809 0.781
Cu 0.801 0.531 0.789
Ag 0.724 0.161 0.554
Ag 0.593 0.353 0.816
Cl 0.824 0.878 0.245
Cl 0.162 0.689 0.207
Cl 0.484 0.755 0.467
Cl 0.817 0.569 0.459
Cl 0.016 0.615 0.799
Cl 0.417 0.508 0.730
Cl 0.660 0.489 0.974
Cl 0.046 0.305 0.957
Cl 0.057 0.128 0.252
Cl 0.418 0.953 0.206
Cl 0.690 0.992 0.491
Cl 0.065 0.827 0.446
Cl 0.312 0.816 0.709
Cl 0.722 0.698 0.678
Cl 0.986 0.797 0.968
Cl 0.258 0.542 0.995
Cl 0.348 0.390 0.251
Cl 0.678 0.189 0.199
Cl 0.977 0.272 0.480
Cl 0.300 0.065 0.446
Cl 0.589 0.162 0.752
Cl 0.913 0.948 0.693
Cl 0.187 0.996 0.030
Cl 0.547 0.831 0.936
Cl 0.549 0.665 0.219
Cl 0.888 0.482 0.157
Cl 0.213 0.516 0.490
Cl 0.565 0.301 0.438
Cl 0.877 0.380 0.730
Cl 0.132 0.152 0.721
Cl 0.423 0.250 0.014
Cl 0.785 0.068 0.965
K has 5 Cl at 2.92–3.18 Å; Na has 4 or 5 Cl at 2.59–3.16 Å (uncounted ones from 3.18); Li has 4 Cl at 2.28–2.53 Å; Cu has 4 Cl at 2.25–2.40 Å; Ag has 4 Cl at 2.55–2.79 Å.
By those neighbours, the K polyhedra share edges with one another and form isolated groups; the Na polyhedra share corners and edges with one another and form isolated groups; the Li polyhedra share corners with one another and form a three-dimensional network; the Cu polyhedra share corners with one another and form isolated groups; the Ag polyhedra share corners with one another and form isolated groups. All the bonds between cations and anions together form a three-dimensional network.
Volume 21.80 Å³/atom. Energy +25.8 meV/atom above DFT's lowest, where the learned potential had +11.2 above its own lowest of these.
On the final k-mesh, 3×2×2, the largest force is 0.039 eV/Å.
The gap is 2.49 eV, and direct.
The valence top lies at k = (0.000, 0.000, 0.000) in the calculated cell's axes, and is 93% Cu d and 6% Cl p. Its inverse masses along x, y and z are 0.01, 0.01 and 0.01 per electron mass.
The conduction bottom lies at k = (0.000, 0.000, 0.000) in the calculated cell's axes, and is 30% Cl s, 22% Ag s, 15% Cl p, 10% Cu s and 8% K s. Its inverse masses along x, y and z are 1.57, 1.63 and 1.51 per electron mass.
The relaxation and the bands in r²SCAN+rVV10 took 11797 s on 60 CPU cores (Intel(R) Xeon(R) Processor).
In our DFT code, on that code's own k-mesh, r²SCAN without rVV10 gives a gap of 2.56 eV and the hybrid with 33.6% exact exchange 5.84 eV. That share is 1/ε∞, with ε∞ = 2.97 from r²SCAN's linear response for S313, since this one's own ε∞ wasn't calculated. Adding the shift gives 5.76 eV.

F1-3, one ordering of polymorph F1, has 64 atoms in the cell that was calculated.
Its relaxation, from the learned potential's structure, with the volume in Å³/atom, the pressure in GPa, the largest force in eV/Å and the energy in meV/atom above the last step's:
21.908 -0.22 0.235 +1.08
21.473 +0.30 0.230 +1.25
21.725 0.00 0.028 0.00
Relaxed:
P1; a 9.437, b 12.217, c 13.588, α 69.1, β 71.8, γ 84.8
K 0.394 0.868 0.048
K 0.676 0.202 0.575
Na 0.239 0.507 0.825
Na 0.841 0.500 0.813
Na 0.832 0.834 0.641
Na 0.331 0.530 0.315
Na 0.981 0.180 0.849
Li 0.950 0.428 0.548
Li 0.966 0.739 0.348
Li 0.559 0.285 0.809
Li 0.585 0.601 0.579
Li 0.809 0.037 0.317
Li 0.839 0.350 0.097
Li 0.188 0.696 0.548
Li 0.201 0.995 0.350
Li 0.448 0.435 0.046
Li 0.076 0.302 0.285
Li 0.097 0.613 0.096
Li 0.448 0.917 0.549
Li 0.462 0.232 0.332
Li 0.070 0.824 0.802
Li 0.119 0.137 0.570
Li 0.725 0.672 0.031
Li 0.917 0.905 0.070
Li 0.560 0.820 0.297
Li 0.576 0.121 0.102
Cu 0.478 0.730 0.820
Cu 0.730 0.989 0.840
Cu 0.305 0.035 0.798
Cu 0.342 0.377 0.573
Ag 0.190 0.180 0.048
Ag 0.734 0.524 0.308
Cl 0.811 0.875 0.258
Cl 0.153 0.685 0.215
Cl 0.442 0.751 0.494
Cl 0.805 0.570 0.455
Cl 0.056 0.671 0.735
Cl 0.447 0.423 0.685
Cl 0.688 0.493 0.018
Cl 0.026 0.338 0.936
Cl 0.049 0.129 0.255
Cl 0.410 0.967 0.218
Cl 0.686 0.991 0.506
Cl 0.046 0.827 0.451
Cl 0.329 0.876 0.745
Cl 0.652 0.644 0.710
Cl 0.960 0.754 0.995
Cl 0.312 0.587 0.961
Cl 0.321 0.364 0.230
Cl 0.680 0.186 0.210
Cl 0.996 0.284 0.469
Cl 0.307 0.064 0.454
Cl 0.519 0.095 0.816
Cl 0.948 0.990 0.705
Cl 0.142 0.020 0.975
Cl 0.646 0.798 0.882
Cl 0.574 0.681 0.205
Cl 0.944 0.443 0.183
Cl 0.172 0.517 0.524
Cl 0.517 0.360 0.416
Cl 0.814 0.331 0.733
Cl 0.225 0.196 0.677
Cl 0.451 0.273 0.991
Cl 0.751 0.032 0.988
K has 4 or 6 Cl at 2.99–3.32 Å; Na has 4 to 6 Cl at 2.66–3.08 Å; Li has 4 Cl at 2.28–2.43 Å; Cu has 4 Cl at 2.27–2.37 Å; Ag has 4 Cl at 2.55–2.70 Å.
By those neighbours, the K polyhedra share corners with one another and form isolated groups; the Na polyhedra share corners and edges with one another and form isolated groups; the Li polyhedra share corners with one another and form a three-dimensional network; the Cu polyhedra share corners with one another and form isolated groups; no two Ag share an anion. All the bonds between cations and anions together form a three-dimensional network.

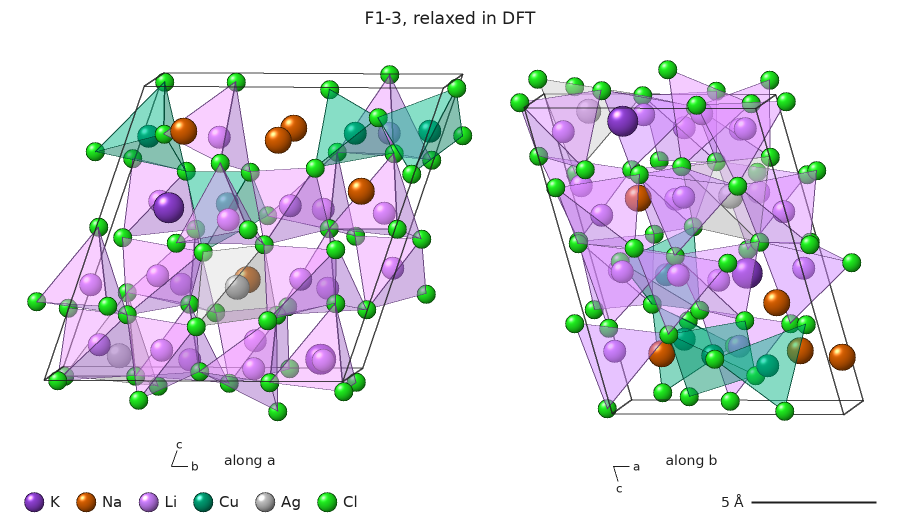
F1-3, relaxed in DFT, seen along a (left) and along b (right), with its conventional cell outlined. Polyhedra are drawn round Li, Cu and Ag, and the bonds of K and Na are left out.

Volume 21.72 Å³/atom. Energy +14.3 meV/atom above DFT's lowest, where the learned potential had 0.0 above its own lowest of these.
On the final k-mesh, 3×2×2, the largest force is 0.029 eV/Å.
The gap is 2.52 eV, and direct.
The valence top lies at k = (0.000, 0.000, 0.000) in the calculated cell's axes, and is 89% Cu d and 10% Cl p. Its inverse masses along x, y and z are 0.03, 0.03 and 0.01 per electron mass.
The conduction bottom lies at k = (0.000, 0.000, 0.000) in the calculated cell's axes, and is 35% Cl s, 20% Ag s, 13% Cu s, 11% Cl p and 9% K s. Its inverse masses along x, y and z are 1.82, 1.81 and 1.81 per electron mass.
The relaxation and the bands in r²SCAN+rVV10 took 39.55 CPU core-hours.
In our DFT code, on that code's own k-mesh, r²SCAN without rVV10 gives a gap of 2.60 eV and the hybrid with 33.7% exact exchange 5.79 eV. That share is 1/ε∞, with ε∞ = 2.97 from r²SCAN's linear response for a separately relaxed structure of the compound. Adding the shift gives 5.71 eV.
The density of states per eV and atom, smeared by 0.1 eV, against the energy in eV from the valence top. An orbital's share counts only what lies in the atoms' spheres. Energies with no states are left out. Columns: total, Cl p, Cu d, Ag d.
-6.2: 0.01 0.00 0.00 0.00
-6.0: 0.14 0.04 0.00 0.00
-5.8: 0.17 0.05 0.00 0.00
-5.6: 0.15 0.04 0.00 0.00
-5.4: 0.15 0.05 0.00 0.00
-5.2: 0.45 0.14 0.01 0.02
-5.0: 1.05 0.31 0.02 0.08
-4.8: 1.43 0.43 0.03 0.11
-4.6: 1.27 0.40 0.04 0.06
-4.4: 1.13 0.37 0.04 0.04
-4.2: 1.17 0.40 0.03 0.03
-4.0: 1.34 0.47 0.03 0.03
-3.8: 1.50 0.55 0.03 0.03
-3.6: 1.52 0.57 0.02 0.03
-3.4: 1.53 0.59 0.01 0.03
-3.2: 1.24 0.49 0.01 0.03
-3.0: 0.79 0.29 0.00 0.08
-2.8: 0.56 0.12 0.00 0.24
-2.6: 0.06 0.01 0.00 0.03
-2.4: 0.21 0.03 0.00 0.11
-2.2: 0.60 0.10 0.01 0.31
-2.0: 0.12 0.02 0.00 0.06
-1.2: 0.01 0.00 0.01 0.00
-1.0: 0.31 0.00 0.28 0.00
-0.8: 0.68 0.01 0.61 0.00
-0.6: 0.69 0.03 0.59 0.00
-0.4: 0.61 0.03 0.50 0.00
-0.2: 0.57 0.04 0.45 0.00
0.0: 0.24 0.02 0.18 0.00
0.2: 0.02 0.00 0.01 0.00
2.4: 0.01 0.00 0.00 0.00
2.6: 0.01 0.00 0.00 0.00
2.8: 0.05 0.00 0.00 0.00
3.0: 0.11 0.01 0.00 0.00
3.2: 0.10 0.01 0.00 0.00
3.4: 0.05 0.00 0.00 0.00
3.6: 0.06 0.01 0.00 0.00
3.8: 0.08 0.01 0.00 0.00
4.0: 0.07 0.00 0.00 0.00
4.2: 0.15 0.01 0.00 0.00
4.4: 0.20 0.01 0.00 0.00
4.6: 0.27 0.01 0.00 0.00
4.8: 0.34 0.01 0.00 0.00
5.0: 0.47 0.02 0.00 0.00
5.2: 0.58 0.03 0.01 0.00
5.4: 0.61 0.03 0.01 0.00
5.6: 0.63 0.03 0.01 0.00
5.8: 0.59 0.03 0.00 0.00
6.0: 0.52 0.03 0.00 0.00

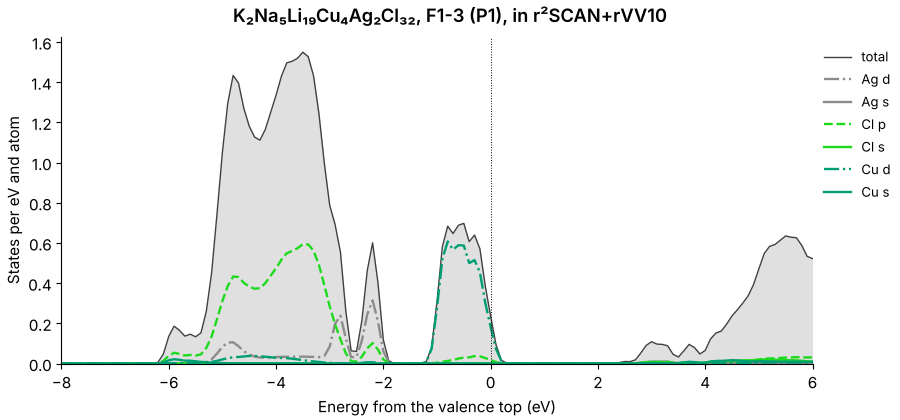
Density of states of F1-3, smeared by 0.1 eV. The gap on the k-mesh is 2.52 eV. The valence top has most weight on Cu d, and the conduction bottom on Cl s. No bands along a path were calculated for this cell of 64 atoms.

F1-SQS, a special quasirandom structure of polymorph F1, has 64 atoms in the cell that was calculated.
Relaxed:
P1; a 9.332, b 12.373, c 13.228, α 70.5, β 74.6, γ 85.7
K 0.402 0.376 0.070
K 0.177 0.430 0.804
Na 0.633 0.625 0.578
Na 0.859 0.084 0.239
Na 0.495 0.928 0.579
Na 0.451 0.698 0.869
Na 0.726 0.939 0.835
Li 0.980 0.431 0.550
Li 0.808 0.371 0.090
Li 0.205 0.693 0.534
Li 0.056 0.311 0.316
Li 0.060 0.612 0.093
Li 0.460 0.245 0.349
Li 0.076 0.806 0.800
Li 0.105 0.129 0.604
Li 0.679 0.670 0.068
Li 0.567 0.799 0.298
Li 0.568 0.101 0.078
Li 0.886 0.882 0.565
Li 0.312 0.560 0.318
Li 0.314 0.854 0.106
Li 0.721 0.173 0.536
Li 0.308 0.051 0.816
Li 0.374 0.348 0.585
Li 0.182 0.150 0.053
Li 0.723 0.486 0.345
Cu 0.968 0.740 0.319
Cu 0.928 0.916 0.046
Cu 0.833 0.603 0.802
Cu 0.886 0.239 0.856
Ag 0.242 0.990 0.366
Ag 0.652 0.263 0.771
Cl 0.814 0.872 0.234
Cl 0.170 0.685 0.202
Cl 0.445 0.773 0.486
Cl 0.850 0.568 0.435
Cl 0.066 0.668 0.717
Cl 0.492 0.430 0.679
Cl 0.691 0.528 0.975
Cl 0.980 0.262 0.002
Cl 0.125 0.165 0.232
Cl 0.427 0.940 0.200
Cl 0.757 0.027 0.459
Cl 0.057 0.819 0.430
Cl 0.303 0.880 0.776
Cl 0.692 0.746 0.695
Cl 0.917 0.761 0.988
Cl 0.225 0.558 0.955
Cl 0.287 0.386 0.296
Cl 0.622 0.215 0.186
Cl 0.948 0.263 0.512
Cl 0.321 0.090 0.481
Cl 0.570 0.098 0.717
Cl 0.969 0.959 0.679
Cl 0.163 0.986 0.010
Cl 0.521 0.805 0.990
Cl 0.566 0.624 0.260
Cl 0.907 0.442 0.204
Cl 0.219 0.509 0.515
Cl 0.578 0.320 0.446
Cl 0.864 0.415 0.743
Cl 0.175 0.211 0.724
Cl 0.425 0.205 0.957
Cl 0.790 0.064 0.951
K has 5 or 7 Cl at 2.93–3.54 Å (uncounted ones from 3.53); Na has 4 or 5 Cl at 2.59–3.15 Å (uncounted ones from 3.22); Li has 4 Cl at 2.27–2.50 Å; Cu has 3 or 4 Cl at 2.22–2.65 Å; Ag has 4 Cl at 2.52–2.71 Å.
By those neighbours, the K polyhedra share corners with one another and form isolated groups; the Na polyhedra share corners and edges with one another and form isolated groups; the Li polyhedra share corners with one another and form a three-dimensional network; the Cu polyhedra share corners with one another and form isolated groups; no two Ag share an anion. All the bonds between cations and anions together form a three-dimensional network.
Volume 21.69 Å³/atom. Energy +27.7 meV/atom above DFT's lowest, where the learned potential had +14.2 above its own lowest of these.
On the final k-mesh, 3×2×2, the largest force is 0.026 eV/Å.
The gap is 2.39 eV, and direct.
The valence top lies at k = (0.000, 0.000, 0.000) in the calculated cell's axes, and is 91% Cu d and 7% Cl p. Its inverse masses along x, y and z are 0.00, 0.02 and 0.04 per electron mass.
The conduction bottom lies at k = (0.000, 0.000, 0.000) in the calculated cell's axes, and is 22% Cl s, 17% Cu s, 16% Cu d, 16% Ag s and 16% Cl p. Its inverse masses along x, y and z are 1.22, 1.34 and 1.22 per electron mass.
The relaxation and the bands in r²SCAN+rVV10 took 8072 s on 60 CPU cores (AMD EPYC).
In our DFT code, on that code's own k-mesh, r²SCAN without rVV10 gives a gap of 2.44 eV and the hybrid with 33.6% exact exchange 5.74 eV. That share is 1/ε∞, with ε∞ = 2.97 from r²SCAN's linear response for S313, since this one's own ε∞ wasn't calculated. Adding the shift gives 5.69 eV.

F2-1, one ordering of polymorph F2, has 64 atoms in the cell that was calculated.
Its relaxation, from the learned potential's structure, with the volume in Å³/atom, the pressure in GPa, the largest force in eV/Å and the energy in meV/atom above the last step's:
18.717 -0.07 0.234 +0.77
18.345 +0.57 0.240 +1.23
18.653 +0.07 0.025 0.00
Relaxed:
P1; a 9.729, b 10.345, c 13.326, α 68.0, β 78.9, γ 74.9
K 0.152 0.194 0.905
K 0.814 0.809 0.837
Na 0.930 0.925 0.053
Na 0.555 0.060 0.975
Na 0.452 0.444 0.778
Na 0.560 0.556 0.975
Na 0.070 0.568 0.712
Li 0.204 0.687 0.398
Li 0.431 0.939 0.279
Li 0.058 0.057 0.231
Li 0.676 0.182 0.167
Li 0.812 0.312 0.343
Li 0.313 0.303 0.111
Li 0.434 0.434 0.286
Li 0.915 0.413 0.066
Li 0.058 0.554 0.234
Li 0.675 0.681 0.172
Li 0.313 0.800 0.112
Li 0.563 0.571 0.458
Li 0.809 0.815 0.344
Li 0.569 0.071 0.458
Li 0.941 0.436 0.518
Li 0.316 0.831 0.566
Li 0.319 0.323 0.570
Li 0.943 0.957 0.517
Li 0.191 0.193 0.397
Cu 0.802 0.334 0.810
Cu 0.165 0.657 0.965
Cu 0.692 0.729 0.619
Cu 0.656 0.209 0.632
Ag 0.398 0.947 0.769
Ag 0.047 0.074 0.704
Cl 0.512 0.698 0.752
Cl 0.188 0.883 0.926
Cl 0.088 0.832 0.684
Cl 0.306 0.550 0.120
Cl 0.701 0.985 0.626
Cl 0.443 0.185 0.771
Cl 0.329 0.076 0.564
Cl 0.549 0.799 0.997
Cl 0.954 0.203 0.499
Cl 0.704 0.407 0.644
Cl 0.558 0.327 0.454
Cl 0.826 0.094 0.859
Cl 0.189 0.446 0.401
Cl 0.914 0.695 0.535
Cl 0.809 0.563 0.349
Cl 0.081 0.326 0.678
Cl 0.436 0.686 0.286
Cl 0.188 0.936 0.400
Cl 0.062 0.799 0.237
Cl 0.326 0.571 0.578
Cl 0.675 0.927 0.176
Cl 0.435 0.186 0.284
Cl 0.300 0.051 0.113
Cl 0.559 0.818 0.458
Cl 0.918 0.172 0.079
Cl 0.681 0.430 0.175
Cl 0.541 0.304 0.992
Cl 0.809 0.059 0.350
Cl 0.197 0.474 0.906
Cl 0.925 0.660 0.061
Cl 0.841 0.493 0.870
Cl 0.066 0.311 0.222
K has 6 Cl at 2.91–3.10 Å; Na has 6 Cl at 2.59–2.87 Å; Li has 5 or 6 Cl at 2.41–2.90 Å; Cu has 3 or 4 Cl at 2.22–2.49 Å; Ag has 4 or 5 Cl at 2.54–3.00 Å.
By those neighbours, no two K share an anion; the Na polyhedra share corners and edges with one another and form sheets; the Li polyhedra share corners and edges with one another and form sheets; the Cu polyhedra share corners with one another and form isolated groups; the Ag polyhedra share corners with one another and form isolated groups. All the bonds between cations and anions together form a three-dimensional network.

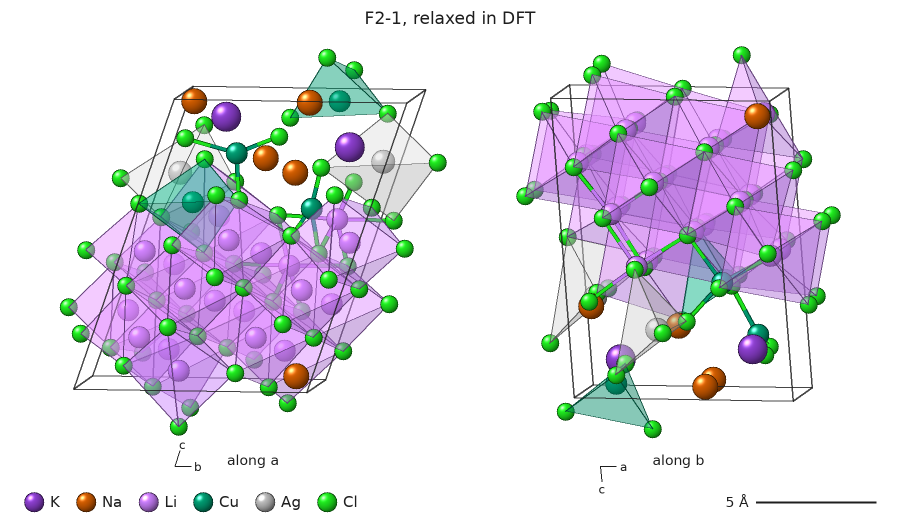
F2-1, relaxed in DFT, seen along a (left) and along b (right), with its conventional cell outlined. Polyhedra are drawn round Li, Cu and Ag where four to nine neighbours enclose it, and the bonds of K and Na are left out.

Volume 18.65 Å³/atom. Energy +1.6 meV/atom above DFT's lowest, where the learned potential had +2.7 above its own lowest of these.
On the final k-mesh, 3×3×2, the largest force is 0.024 eV/Å.
The gap is 2.41 eV, and direct to within 0.005 eV.
The valence top lies at k = (0.000, 0.000, 0.500) in the calculated cell's axes, and is 86% Cu d and 10% Cl p. Its inverse masses along x, y and z are 0.04, 0.44 and 0.00 per electron mass.
The conduction bottom lies at k = (0.000, 0.000, 0.000) in the calculated cell's axes, and is 27% Cl s, 21% Ag s, 16% Cl p, 13% Cu s and 8% K s. Its inverse masses along x, y and z are 1.46, 1.74 and 1.00 per electron mass.
The relaxation and the bands in r²SCAN+rVV10 took 2580 s on 60 CPU cores (Intel(R) Xeon(R) Processor).
In our DFT code, on that code's own k-mesh, r²SCAN without rVV10 gives a gap of 2.45 eV and the hybrid with 33.6% exact exchange 5.68 eV. That share is 1/ε∞, with ε∞ = 2.97 from r²SCAN's linear response for S313, since this one's own ε∞ wasn't calculated. Adding the shift gives 5.64 eV.
The density of states per eV and atom, smeared by 0.1 eV, against the energy in eV from the valence top. An orbital's share counts only what lies in the atoms' spheres. Energies with no states are left out. Columns: total, Cl p, Cu d, Ag d.
-6.2: 0.09 0.03 0.00 0.00
-6.0: 0.29 0.08 0.01 0.01
-5.8: 0.28 0.08 0.01 0.01
-5.6: 0.46 0.13 0.00 0.02
-5.4: 0.96 0.29 0.01 0.03
-5.2: 1.18 0.36 0.02 0.05
-5.0: 1.02 0.32 0.02 0.04
-4.8: 0.93 0.29 0.02 0.04
-4.6: 0.97 0.32 0.03 0.04
-4.4: 0.95 0.31 0.03 0.04
-4.2: 1.02 0.35 0.03 0.05
-4.0: 1.08 0.38 0.02 0.05
-3.8: 1.21 0.44 0.02 0.05
-3.6: 1.33 0.50 0.02 0.06
-3.4: 1.36 0.52 0.01 0.07
-3.2: 1.19 0.46 0.01 0.08
-3.0: 0.95 0.31 0.01 0.20
-2.8: 0.62 0.17 0.01 0.20
-2.6: 0.10 0.02 0.00 0.04
-2.4: 0.15 0.03 0.00 0.07
-2.2: 0.15 0.03 0.00 0.07
-2.0: 0.12 0.02 0.00 0.06
-1.8: 0.12 0.02 0.00 0.06
-1.6: 0.04 0.01 0.00 0.02
-1.4: 0.01 0.00 0.00 0.00
-1.2: 0.27 0.01 0.24 0.00
-1.0: 0.94 0.03 0.82 0.00
-0.8: 0.84 0.03 0.72 0.00
-0.6: 0.49 0.02 0.40 0.00
-0.4: 0.41 0.03 0.32 0.00
-0.2: 0.07 0.00 0.05 0.00
0.0: 0.11 0.01 0.08 0.00
0.2: 0.01 0.00 0.01 0.00
2.4: 0.01 0.00 0.00 0.00
2.6: 0.06 0.01 0.00 0.00
2.8: 0.08 0.01 0.00 0.00
3.0: 0.01 0.00 0.00 0.00
3.2: 0.05 0.00 0.00 0.00
3.4: 0.09 0.01 0.00 0.00
3.6: 0.09 0.01 0.00 0.00
3.8: 0.14 0.01 0.00 0.00
4.0: 0.14 0.01 0.00 0.00
4.2: 0.15 0.01 0.00 0.00
4.4: 0.10 0.01 0.00 0.00
4.6: 0.17 0.01 0.00 0.00
4.8: 0.26 0.01 0.00 0.00
5.0: 0.34 0.01 0.00 0.00
5.2: 0.38 0.02 0.00 0.00
5.4: 0.47 0.02 0.00 0.00
5.6: 0.49 0.02 0.00 0.00
5.8: 0.52 0.02 0.00 0.00
6.0: 0.59 0.03 0.00 0.00
6.2: 0.63 0.03 0.00 0.00
6.4: 0.61 0.03 0.00 0.00
6.6: 0.61 0.03 0.00 0.00
6.8: 0.60 0.03 0.00 0.00
7.0: 0.60 0.03 0.00 0.00
7.2: 0.69 0.03 0.00 0.00
7.4: 0.82 0.04 0.00 0.00
7.6: 0.89 0.04 0.00 0.00
7.8: 0.84 0.04 0.00 0.00

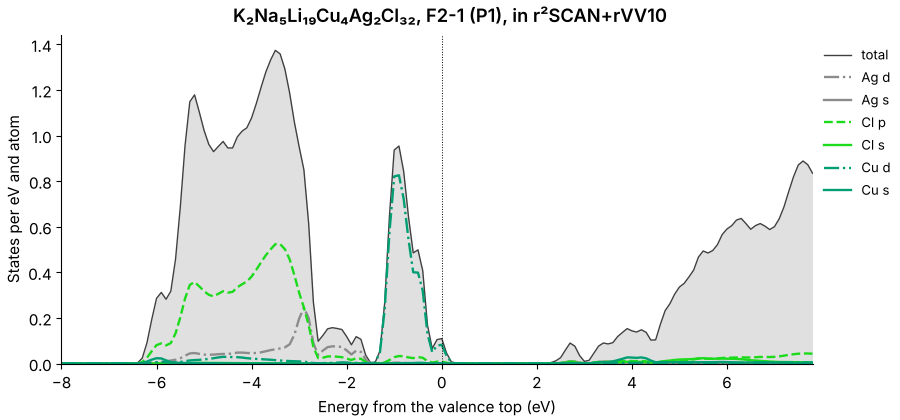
Density of states of F2-1, smeared by 0.1 eV. The gap on the k-mesh is 2.41 eV. The valence top has most weight on Cu d, and the conduction bottom on Cl s. No bands along a path were calculated for this cell of 64 atoms.

F2-1224, an ordering of polymorph F2, has 64 atoms in the cell that was calculated.
Its relaxation, from the learned potential's structure, with the volume in Å³/atom, the pressure in GPa, the largest force in eV/Å and the energy in meV/atom above the last step's:
18.766 +0.32 2.322 +58.09
18.393 +1.00 2.341 +54.76
18.274 +0.92 1.851 +37.32
18.215 +0.81 1.326 +23.52
18.182 +0.84 1.114 +14.00
18.182 +0.83 0.837 +10.65
18.247 +0.81 1.895 +8.52
18.361 +0.52 0.667 +5.83
18.455 +0.30 0.574 +4.56
18.586 +0.03 0.376 +4.25
18.652 -0.12 0.417 +3.30
18.619 +0.07 0.254 +2.89
18.574 +0.22 0.374 +2.83
18.560 +0.29 0.300 +2.52
18.588 +0.17 0.362 +2.65
18.640 -0.03 0.304 +2.41
18.688 -0.03 0.275 +2.27
18.659 +0.13 0.380 +2.30
18.573 +0.31 0.532 +2.81
18.625 +0.14 0.568 +1.93
18.645 +0.03 0.292 +2.15
18.663 +0.06 0.270 +1.47
18.668 +0.15 0.519 +1.89
18.654 +0.09 0.232 +1.08
18.650 +0.10 0.216 +0.84
18.656 +0.13 0.442 +0.88
18.661 +0.12 0.329 +1.94
18.674 +0.05 0.333 +1.11
18.666 +0.10 0.131 +0.48
18.657 +0.09 0.318 +0.65
18.662 +0.09 0.228 +0.32
18.651 +0.08 0.250 +0.57
18.657 +0.07 0.127 +0.20
18.653 +0.14 0.137 +0.29
18.657 +0.07 0.132 +0.21
18.649 +0.12 0.114 +0.22
18.655 +0.13 0.133 +0.18
18.660 +0.08 0.112 +0.14
18.651 +0.12 0.076 +0.12
18.666 +0.10 0.070 +0.05
18.667 +0.10 0.051 0.00
The relaxation didn't finish. Its last structure:
P1; a 9.888, b 10.699, c 12.886, α 65.6, β 88.8, γ 75.2
K 0.801 0.903 0.401
K 0.705 0.596 0.585
Na 0.682 0.099 0.088
Na 0.179 0.846 0.338
Na 0.058 0.031 0.535
Na 0.933 0.711 0.740
Na 0.323 0.651 0.669
Li 0.540 0.783 0.259
Li 0.299 0.667 0.145
Li 0.195 0.340 0.351
Li 0.566 0.293 0.272
Li 0.940 0.216 0.212
Li 0.305 0.148 0.149
Li 0.416 0.990 0.455
Li 0.658 0.106 0.588
Li 0.100 0.509 0.546
Li 0.824 0.393 0.408
Li 0.058 0.027 0.021
Li 0.422 0.979 0.961
Li 0.556 0.802 0.794
Li 0.812 0.902 0.914
Li 0.195 0.331 0.849
Li 0.812 0.402 0.918
Li 0.316 0.153 0.663
Li 0.566 0.275 0.787
Li 0.952 0.213 0.729
Cu 0.953 0.687 0.215
Cu 0.752 0.624 0.119
Cu 0.107 0.468 0.051
Cu 0.183 0.836 0.835
Ag 0.455 0.474 0.459
Ag 0.452 0.474 0.983
Cl 0.574 0.509 0.796
Cl 0.816 0.159 0.897
Cl 0.965 0.450 0.732
Cl 0.702 0.336 0.103
Cl 0.326 0.395 0.663
Cl 0.557 0.041 0.782
Cl 0.702 0.318 0.596
Cl 0.424 0.218 0.965
Cl 0.066 0.290 0.532
Cl 0.320 0.916 0.651
Cl 0.435 0.214 0.468
Cl 0.186 0.107 0.840
Cl 0.804 0.178 0.402
Cl 0.071 0.758 0.544
Cl 0.182 0.107 0.337
Cl 0.961 0.956 0.746
Cl 0.528 0.053 0.270
Cl 0.822 0.643 0.365
Cl 0.944 0.992 0.199
Cl 0.676 0.864 0.616
Cl 0.306 0.909 0.143
Cl 0.569 0.544 0.254
Cl 0.655 0.861 0.077
Cl 0.436 0.742 0.449
Cl 0.042 0.783 0.048
Cl 0.314 0.412 0.169
Cl 0.390 0.754 0.948
Cl 0.190 0.583 0.346
Cl 0.778 0.661 0.921
Cl 0.065 0.274 0.029
Cl 0.179 0.581 0.869
Cl 0.957 0.450 0.206
K has 6 Cl at 2.86–2.99 Å; Na has 6 Cl at 2.65–2.89 Å; Li has 5 or 6 Cl at 2.40–2.98 Å (uncounted ones from 2.89); Cu has 4 Cl at 2.24–2.63 Å; Ag has 6 Cl at 2.61–2.92 Å.
By those neighbours, the K polyhedra share edges with one another and form isolated groups; the Na polyhedra share corners and edges with one another and form isolated groups; the Li polyhedra share corners and edges with one another and form a three-dimensional network; the Cu polyhedra share corners with one another and form isolated groups; no two Ag share an anion. All the bonds between cations and anions together form a three-dimensional network.

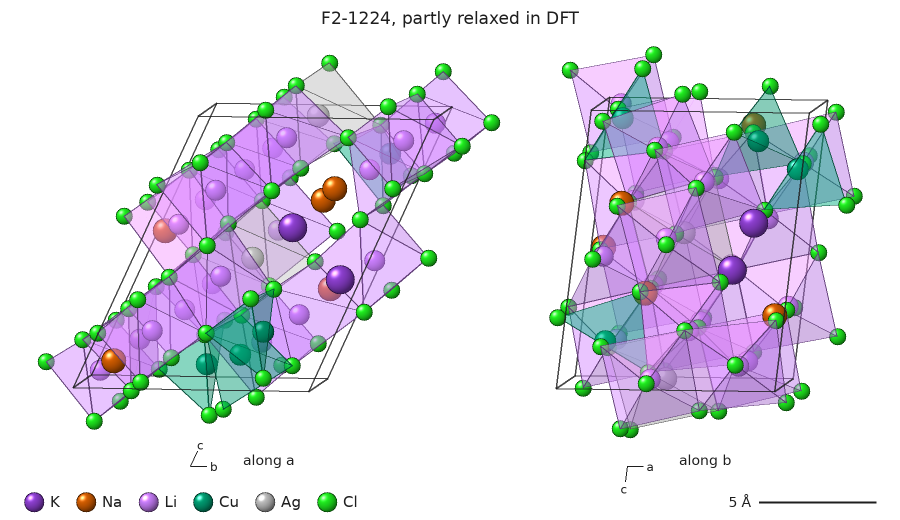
F2-1224, partly relaxed in DFT, seen along a (left) and along b (right), with its conventional cell outlined. Polyhedra are drawn round Li, Cu and Ag, and the bonds of K and Na are left out.

Volume 18.67 Å³/atom. Energy +15.2 meV/atom above DFT's lowest, where the learned potential had +16.4 above its own lowest of these.
On the final k-mesh, 3×3×2, the largest force is 0.052 eV/Å.
The gap is 2.56 eV, and the smallest direct one 2.58 eV.
The valence top lies at k = (0.000, 0.333, 0.500) in the calculated cell's axes, and is 86% Cu d and 10% Cl p. Its inverse masses along x, y and z are 0.18, 0.04 and 0.09 per electron mass.
The conduction bottom lies at k = (0.000, 0.000, 0.000) in the calculated cell's axes, and is 29% Cl s, 21% Cu s, 20% Ag s, 12% Cl p and 6% Cu d. Its inverse masses along x, y and z are 1.85, 1.48 and 1.86 per electron mass.
The relaxation and the bands in r²SCAN+rVV10 took 16664 s on 60 CPU cores (Intel(R) Xeon(R) Processor).
In our DFT code, on that code's own k-mesh, r²SCAN without rVV10 gives a gap of 2.60 eV and the hybrid with 33.6% exact exchange 5.84 eV. That share is 1/ε∞, with ε∞ = 2.97 from r²SCAN's linear response for S313, since this one's own ε∞ wasn't calculated. Adding the shift gives 5.80 eV.
The density of states per eV and atom, smeared by 0.1 eV, against the energy in eV from the valence top. An orbital's share counts only what lies in the atoms' spheres. Energies with no states are left out. Columns: total, Cu d, Ag d, Cl p.
-6.4: 0.06 0.00 0.00 0.02
-6.2: 0.14 0.00 0.00 0.04
-6.0: 0.19 0.00 0.00 0.05
-5.8: 0.30 0.01 0.00 0.09
-5.6: 0.61 0.01 0.01 0.18
-5.4: 1.02 0.01 0.03 0.31
-5.2: 1.13 0.01 0.04 0.34
-5.0: 0.96 0.01 0.04 0.30
-4.8: 0.89 0.02 0.04 0.28
-4.6: 0.90 0.02 0.04 0.30
-4.4: 0.98 0.02 0.03 0.33
-4.2: 1.10 0.02 0.03 0.39
-4.0: 1.30 0.02 0.04 0.47
-3.8: 1.36 0.02 0.05 0.51
-3.6: 1.44 0.02 0.05 0.55
-3.4: 1.43 0.02 0.06 0.57
-3.2: 1.05 0.01 0.09 0.40
-3.0: 0.63 0.00 0.22 0.17
-2.8: 0.39 0.00 0.20 0.07
-2.6: 0.08 0.00 0.04 0.01
-2.4: 0.01 0.00 0.00 0.00
-2.2: 0.18 0.01 0.09 0.03
-2.0: 0.25 0.01 0.13 0.05
-1.8: 0.07 0.00 0.04 0.01
-1.6: 0.17 0.06 0.06 0.02
-1.4: 0.09 0.07 0.00 0.00
-1.2: 0.09 0.07 0.00 0.00
-1.0: 0.69 0.60 0.00 0.02
-0.8: 0.97 0.86 0.00 0.03
-0.6: 0.54 0.46 0.00 0.02
-0.4: 0.22 0.18 0.00 0.01
-0.2: 0.28 0.22 0.00 0.02
0.0: 0.17 0.13 0.00 0.01
0.2: 0.01 0.01 0.00 0.00
2.6: 0.01 0.00 0.00 0.00
2.8: 0.06 0.00 0.00 0.01
3.0: 0.08 0.00 0.00 0.01
3.2: 0.02 0.00 0.00 0.00
3.4: 0.11 0.00 0.00 0.01
3.6: 0.10 0.00 0.00 0.01
3.8: 0.14 0.00 0.00 0.01
4.0: 0.20 0.00 0.00 0.02
4.2: 0.09 0.00 0.00 0.01
4.4: 0.15 0.00 0.00 0.01
4.6: 0.24 0.00 0.00 0.01
4.8: 0.30 0.00 0.00 0.01
5.0: 0.41 0.00 0.00 0.02
5.2: 0.45 0.00 0.00 0.02
5.4: 0.48 0.00 0.00 0.02
5.6: 0.58 0.00 0.00 0.03
5.8: 0.64 0.00 0.00 0.03
6.0: 0.54 0.00 0.00 0.02
6.2: 0.53 0.00 0.00 0.02
6.4: 0.54 0.00 0.00 0.03
6.6: 0.55 0.00 0.00 0.03
6.8: 0.60 0.00 0.00 0.03
7.0: 0.69 0.00 0.00 0.04
7.2: 0.77 0.00 0.00 0.04
7.4: 0.84 0.00 0.00 0.05
7.6: 0.83 0.00 0.00 0.05

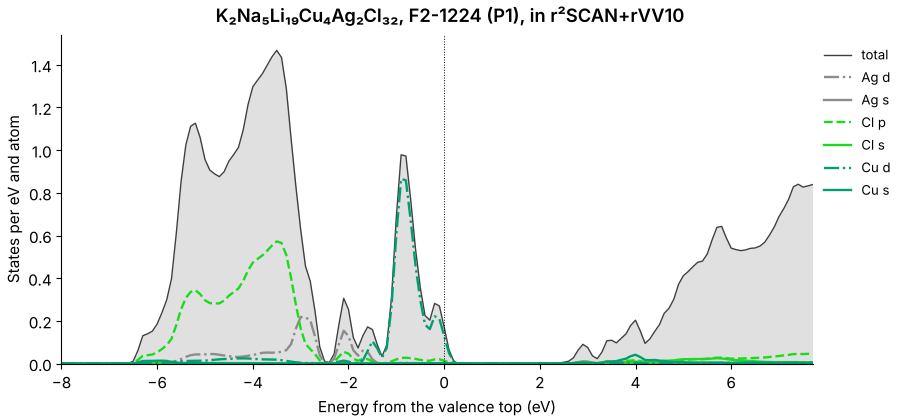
Density of states of F2-1224, smeared by 0.1 eV. The gap on the k-mesh is 2.56 eV. The valence top has most weight on Cu d, and the conduction bottom on Cl s. No bands along a path were calculated for this cell of 64 atoms.
